# The orderings of KGdAl8O14 on framework F3

The nominal charges in KGdAl8O14 are K +1, Gd +3, Al +3 and O -2. This lists ways in which its elements can be arranged on one framework, each relaxed, atoms and cell together. These energies come from a learned interatomic potential, not from DFT, and are for static structures at zero pressure.

Framework F3 was taken from state S15. In its cell of 48 atoms, K and Gd share sites, which gives 6 arrangements. With the shared sites taken as alike it has space group Cm, and 2 symmetry operations map the cell on itself. Symmetry leaves 4 distinct ones, and all were relaxed.

The mean cell, in Å and degrees: a 4.820, b 8.455, c 13.866, α 72.2, β 100.0, γ 89.9
Its other atoms, in fractional coordinates:
Al 0.938 0.403 0.366
Al 0.699 0.652 0.870
Al 0.829 0.520 0.131
Al 0.572 0.769 0.634
Al 0.378 0.286 0.256
Al 0.125 0.881 0.750
Al 0.375 0.631 0.250
Al 0.120 0.544 0.744
Al 0.430 0.900 0.369
Al 0.185 0.152 0.868
Al 0.320 0.020 0.132
Al 0.060 0.270 0.631
Al 0.878 0.795 0.251
Al 0.628 0.374 0.755
Al 0.876 0.128 0.246
Al 0.627 0.046 0.749
O 0.504 0.826 0.502
O 0.830 0.582 0.000
O 0.748 0.251 0.326
O 0.851 0.495 0.832
O 0.332 0.661 0.851
O 0.273 0.423 0.330
O 0.239 0.093 0.336
O 0.334 0.347 0.831
O 0.505 0.180 0.167
O 0.899 0.430 0.664
O 0.942 0.753 0.672
O 0.481 0.511 0.150
O 0.022 0.326 0.169
O 0.419 0.577 0.673
O 0.994 0.340 0.498
O 0.233 0.091 0.000
O 0.246 0.738 0.336
O 0.338 0.996 0.831
O 0.821 0.174 0.823
O 0.758 0.924 0.330
O 0.737 0.593 0.327
O 0.848 0.846 0.831
O 0.016 0.676 0.170
O 0.412 0.919 0.674
O 0.427 0.257 0.667
O 0.001 0.996 0.177
O 0.506 0.827 0.168
O 0.911 0.075 0.665
The shared sites:
1 0.001 0.005 0.499
2 0.237 0.390 0.000
3 0.504 0.506 0.501
4 0.233 0.785 0.000

Each line gives the elements on the shared sites in that order, the space group before relaxing if it isn't P1, the number of arrangements that symmetry makes the same as this one, the relaxed volume in Å³/atom, and the energy in meV per atom above the lowest state of KGdAl8O14 that the search found. 

K Gd Gd K, ×2, 10.98, +16.7
K K Gd Gd, ×2, 10.99, +18.9
K Gd K Gd, Cm, ×1, 11.16, +11.5
Gd K Gd K, Cm, ×1, 10.97, +14.2

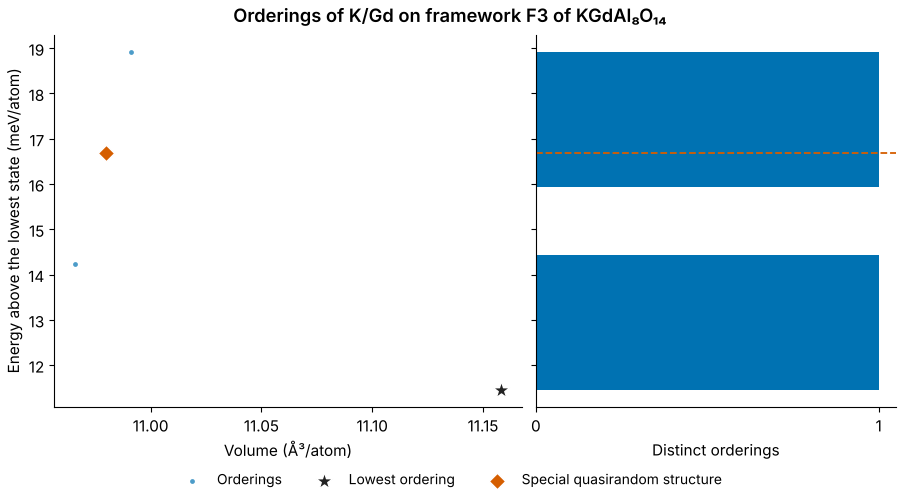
The 4 distinct orderings of K/Gd in the 48-atom cell of framework F3 lie from +11.5 to +18.9 meV/atom once relaxed. The special quasirandom structure lies at +16.7. The mean over all arrangements is +16.2.
